# Phonon polaritons: CsRbZn3AuH9, polymorph S15

The nominal charges in CsRbZn3AuH9 are Cs +1, Rb +1, Zn +2, Au +1 and H -1.

The modes are from r²SCAN+rVV10, and the response to a field from r²SCAN, in our DFT code.

Light and a polar vibration of the same frequency mix into a phonon polariton. Its wave vector is k = 2πν√ε(ν), where ε(ν) is ε∞ plus each mode's S/(ν₀² − ν²). The strengths S follow from the Born charges and the modes, and are printed in the log of the infrared spectrum.

With ε∞ of 3.414, 11.062 and 3.736 along x, y and z, and without damping, these give the following. A dash marks a negative permittivity, at which no wave travels. Only the diagonal is used, which is approximate in a crystal of this low symmetry.

| cm⁻¹ | ε xx | ε yy | ε zz | k/2π along x, y, z's fields (cm⁻¹) |
| --- | --- | --- | --- | --- |
| 65.4 | -2.67 | 12.08 | 4.74 | – 227 142 |
| 130.4 | 3.10 | -2.38 | 4.06 | 230 – 263 |
| 195.4 | 3.79 | 12.57 | 4.66 | 380 693 422 |
| 260.4 | 4.17 | 14.04 | 5.13 | 532 976 590 |
| 325.4 | 3.38 | 14.57 | 4.79 | 598 1242 712 |
| 390.4 | 4.15 | 13.44 | 5.72 | 795 1431 934 |
| 455.4 | 4.54 | 17.23 | 7.62 | 970 1890 1257 |
| 520.4 | 4.28 | 20.16 | 5.43 | 1077 2337 1213 |
| 585.4 | 4.22 | 14.54 | 10.44 | 1203 2232 1892 |
| 650.4 | 4.21 | 18.14 | 2.82 | 1334 2770 1092 |
| 715.4 | 4.36 | 7.83 | 9.36 | 1494 2002 2189 |
| 780.4 | 3.46 | 8.28 | 3.09 | 1452 2246 1372 |
| 845.4 | 4.03 | 10.71 | 6.89 | 1698 2767 2219 |
| 910.4 | 3.69 | 9.93 | 3.75 | 1750 2869 1764 |
| 975.4 | 3.87 | 10.65 | 4.61 | 1919 3184 2094 |
| 1040.4 | 3.76 | 8.25 | -2.37 | 2019 2988 – |
| 1105.4 | 5.28 | 12.34 | 4.33 | 2540 3883 2301 |
| 1170.4 | 3.19 | 10.50 | 6.38 | 2092 3792 2956 |
| 1235.4 | 3.78 | 10.31 | 0.51 | 2403 3966 879 |
| 1300.4 | 7.16 | 23.80 | 4.12 | 3479 6345 2638 |
| 1365.4 | 3.61 | 8.95 | 2.97 | 2596 4085 2352 |
| 1430.4 | 4.11 | 9.96 | 3.67 | 2899 4514 2739 |
| 1495.4 | 4.77 | 10.12 | 3.20 | 3265 4757 2676 |
| 1560.4 | 8.66 | 10.14 | 2.11 | 4591 4970 2266 |
| 1625.4 | 0.46 | 10.24 | 2.85 | 1100 5200 2743 |
| 1690.4 | 1.81 | 10.41 | 3.08 | 2275 5454 2965 |
| 1755.4 | 634.65 | 11.31 | 48.10 | 44223 5903 12175 |
| 1820.4 | 2.18 | 10.57 | 3.25 | 2687 5917 3282 |
| 1885.4 | 2.62 | 10.62 | 3.33 | 3054 6143 3441 |
| 1950.4 | 2.81 | 10.66 | 3.38 | 3271 6368 3587 |
| 2015.4 | 2.93 | 10.69 | 3.42 | 3448 6591 3728 |
| 2080.4 | 3.00 | 10.72 | 3.45 | 3606 6813 3866 |
| 2145.4 | 3.06 | 10.75 | 3.48 | 3753 7034 4002 |
| 2210.4 | 3.10 | 10.77 | 3.50 | 3894 7255 4137 |
| 2275.4 | 3.14 | 10.79 | 3.52 | 4031 7476 4270 |
| 2340.4 | 3.17 | 10.81 | 3.54 | 4164 7696 4402 |
| 2405.4 | 3.19 | 10.83 | 3.55 | 4296 7915 4533 |
| 2470.4 | 3.21 | 10.84 | 3.56 | 4425 8134 4664 |
| 2535.4 | 3.23 | 10.86 | 3.58 | 4554 8354 4794 |
| 2600.4 | 3.24 | 10.87 | 3.59 | 4681 8572 4924 |
| 2665.4 | 3.25 | 10.88 | 3.60 | 4807 8791 5054 |
| 2730.4 | 3.26 | 10.89 | 3.60 | 4933 9009 5183 |
| 2795.4 | 3.27 | 10.90 | 3.61 | 5058 9228 5312 |
| 2860.4 | 3.28 | 10.91 | 3.62 | 5183 9446 5440 |
| 2925.4 | 3.29 | 10.91 | 3.62 | 5307 9664 5569 |
| 2990.4 | 3.30 | 10.92 | 3.63 | 5431 9882 5697 |
| 3055.4 | 3.30 | 10.93 | 3.63 | 5554 10100 5825 |
| 3120.4 | 3.31 | 10.93 | 3.64 | 5678 10318 5953 |
| 3185.4 | 3.32 | 10.94 | 3.64 | 5801 10535 6081 |
| 3250.4 | 3.32 | 10.94 | 3.65 | 5924 10753 6208 |
| 3315.4 | 3.33 | 10.95 | 3.65 | 6046 10970 6336 |
| 3380.4 | 3.33 | 10.95 | 3.66 | 6169 11188 6463 |
| 3445.4 | 3.33 | 10.96 | 3.66 | 6291 11405 6591 |
| 3510.4 | 3.34 | 10.96 | 3.66 | 6413 11623 6718 |
| 3575.4 | 3.34 | 10.97 | 3.67 | 6535 11840 6845 |
| 3640.4 | 3.34 | 10.97 | 3.67 | 6657 12057 6972 |
| 3705.4 | 3.35 | 10.97 | 3.67 | 6779 12275 7099 |
| 3770.4 | 3.35 | 10.98 | 3.67 | 6901 12492 7226 |
| 3835.4 | 3.35 | 10.98 | 3.68 | 7022 12709 7353 |
| 3900.4 | 3.35 | 10.98 | 3.68 | 7144 12926 7480 |
| 3965.4 | 3.36 | 10.99 | 3.68 | 7266 13143 7607 |
| 4030.4 | 3.36 | 10.99 | 3.68 | 7387 13360 7734 |
| 4095.4 | 3.36 | 10.99 | 3.68 | 7509 13578 7861 |
| 4160.4 | 3.36 | 10.99 | 3.69 | 7631 13795 7988 |
| 4225.4 | 3.37 | 11.00 | 3.69 | 7754 14014 8116 |
| 4290.4 | 3.36 | 10.99 | 3.69 | 7865 14220 8241 |
| 4355.4 | 3.37 | 11.00 | 3.69 | 7990 14443 8365 |
| 4420.4 | 3.37 | 11.00 | 3.69 | 8113 14660 8492 |
| 4485.4 | 3.37 | 11.00 | 3.69 | 8234 14877 8619 |
| 4550.4 | 3.37 | 11.00 | 3.69 | 8355 15094 8745 |
| 4615.4 | 3.37 | 11.01 | 3.69 | 8476 15311 8872 |
| 4680.4 | 3.37 | 11.01 | 3.70 | 8598 15528 8998 |
| 4745.4 | 3.38 | 11.01 | 3.70 | 8719 15745 9125 |
| 4810.4 | 3.38 | 11.01 | 3.70 | 8839 15962 9251 |
| 4875.4 | 3.38 | 11.01 | 3.70 | 8960 16178 9377 |
| 4940.4 | 3.38 | 11.01 | 3.70 | 9081 16395 9504 |
| 5005.4 | 3.38 | 11.01 | 3.70 | 9202 16612 9630 |
| 5070.4 | 3.38 | 11.02 | 3.70 | 9323 16829 9756 |
| 5135.4 | 3.38 | 11.02 | 3.70 | 9444 17045 9883 |
| 5200.4 | 3.38 | 11.02 | 3.70 | 9565 17262 10009 |
| 5265.4 | 3.38 | 11.02 | 3.71 | 9685 17479 10135 |
| 5330.4 | 3.38 | 11.02 | 3.71 | 9806 17695 10261 |

Where some of the whole tensor's principal values are negative and others positive the crystal is hyperbolic, and guides light on cones. These are the ranges over which the number of negative values stays the same, leaving out those narrower than 3 cm⁻¹:

| From (cm⁻¹) | To (cm⁻¹) | Signs |
| --- | --- | --- |
| 598 | 605 | one principal value negative |
| 622 | 627 | one principal value negative |
| 634 | 637 | one principal value negative |
| 655 | 659 | one principal value negative |
| 661 | 670 | one principal value negative |
| 673 | 680 | one principal value negative |
| 728 | 731 | one principal value negative |
| 744 | 749 | one principal value negative |
| 1036 | 1043 | one principal value negative |
| 1134 | 1138 | one principal value negative |
| 1140 | 1144 | one principal value negative |
| 1204 | 1229 | one principal value negative |
| 1244 | 1250 | one principal value negative |
| 1304 | 1307 | one principal value negative |
| 1327 | 1335 | one principal value negative |
| 1484 | 1488 | one principal value negative |
| 1506 | 1510 | one principal value negative |
| 1573 | 1579 | one principal value negative |
| 1605 | 1623 | one principal value negative |
| 1657 | 1670 | one principal value negative |
| 1769 | 1776 | one principal value negative |

A flat face binds a surface polariton near where ε rises through −1, and a small sphere resonates where it rises through −2. Taking each axis as if it were isotropic, and leaving out crossings that lie within 1 cm⁻¹ of a mode with strength along that axis:

| Axis | ε = −1 (cm⁻¹) | ε = −2 (cm⁻¹) |
| --- | --- | --- |
| x | 66, 93, 99, 103, 108, 307, 506, 622, 635, 657, 1118, 1137, 1304, 1579, 1620, 1666, 1757, 1766, 1773 | 506, 622, 635, 656, 1118, 1137, 1304, 1328, 1578, 1617, 1663, 1757, 1766, 1771 |
| y | 140, 365, 507, 527, 538, 556, 571, 578, 624, 640, 647, 658, 670, 678, 1037, 1136, 1206, 1305, 1330 | 139, 365, 507, 527, 538, 556, 571, 578, 624, 640, 646, 658, 669, 677, 1037, 1136, 1206, 1305 |
| z | 63, 80, 89, 485, 603, 611, 625, 635, 723, 731, 735, 747, 851, 1041, 1222, 1226, 1247, 1328, 1488, 1509, 1520, 1552 | 485, 602, 624, 634, 723, 730, 735, 746, 851, 1041, 1220, 1246, 1487, 1508, 1519, 1551 |

With a break of under 0.5 cm⁻¹ taken as none, the widest band in which ε is under −1 is 1604.6–1619.8 cm⁻¹ along x, 659.1–669.9 cm⁻¹ along y and 1203.9–1222.1 cm⁻¹ along z. Such a band can end within 1 cm⁻¹ of a mode, and so at a crossing that the table leaves out.

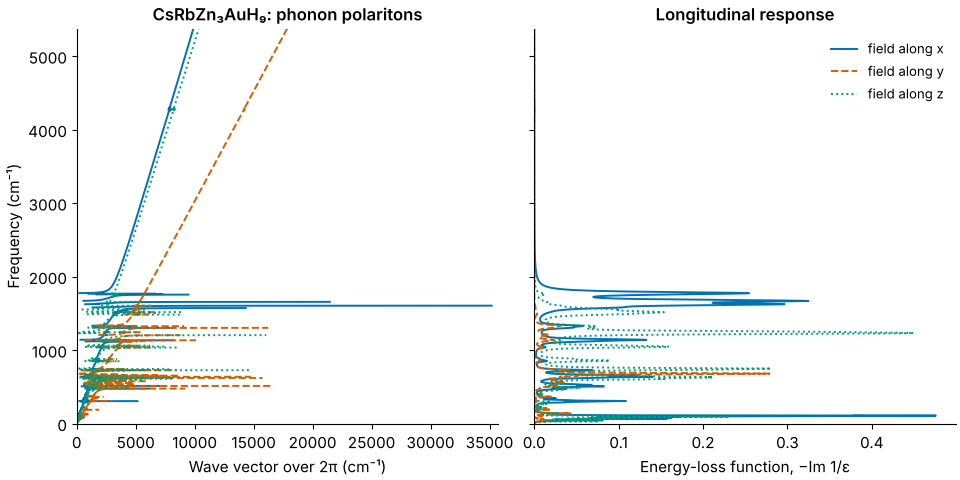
Left: the dispersion of light in polymorph S15 of CsRbZn3AuH9, without damping, for a field along each Cartesian axis. No wave travels where a curve is missing. Right: the energy-loss function with the assumed widths, which peaks at the longitudinal frequencies.

The widest ranges over which it is hyperbolic without a break, on a grid with steps of 0.90 cm⁻¹, are 1204–1229, 1605–1623 and 655–670 cm⁻¹.

The permittivity used here is in doubt, as it hadn't settled on its k-mesh.
